# The orderings of Si4SnPbO12 on framework F3

The nominal charges in Si4SnPbO12 are Si +4, Sn +4, Pb +4 and O -2. This lists ways in which its elements can be arranged on one framework, each relaxed, atoms and cell together. These energies come from a learned interatomic potential, not from DFT, and are for static structures at zero pressure.

Framework F3 was taken from state S34. In its cell of 36 atoms, Sn and Pb share sites, which gives 6 arrangements. With the shared sites taken as alike it has space group Pbcn, and 8 symmetry operations map the cell on itself. Symmetry leaves 3 distinct ones, and all were relaxed.

The mean cell, in Å and degrees: a 5.310, b 8.912, c 9.220, α 90.0, β 90.1, γ 90.0
Its other atoms, in fractional coordinates:
Si 0.594 0.416 0.201
Si 0.406 0.084 0.701
Si 0.095 0.584 0.201
Si 0.906 0.916 0.702
Si 0.594 0.916 0.298
Si 0.406 0.584 0.799
Si 0.094 0.084 0.299
Si 0.906 0.416 0.799
O 0.098 0.756 0.152
O 0.904 0.744 0.654
O 0.598 0.244 0.152
O 0.404 0.256 0.653
O 0.419 0.071 0.881
O 0.083 0.572 0.381
O 0.919 0.930 0.881
O 0.582 0.428 0.381
O 0.918 0.428 0.619
O 0.581 0.930 0.119
O 0.417 0.572 0.619
O 0.081 0.070 0.119
O 0.158 0.498 0.855
O 0.843 0.001 0.355
O 0.658 0.502 0.855
O 0.343 0.999 0.355
O 0.842 0.502 0.145
O 0.657 0.001 0.645
O 0.342 0.498 0.145
O 0.157 0.999 0.645
O 0.596 0.744 0.346
O 0.902 0.244 0.849
O 0.096 0.256 0.347
O 0.402 0.756 0.848
The shared sites:
1 0.750 0.615 0.500
2 0.750 0.114 0.000
3 0.250 0.385 0.500
4 0.250 0.886 0.000

Each line gives the elements on the shared sites in that order, the space group before relaxing if it isn't P1, the number of arrangements that symmetry makes the same as this one, the relaxed volume in Å³/atom, and the energy in meV per atom above the lowest state of Si4SnPbO12 that the search found. 

Sn Sn Pb Pb, Pnc2, ×2, 12.12, +7.3
Sn Pb Sn Pb, P2/c, ×2, 12.12, +6.2
Pb Sn Sn Pb, P21212, ×2, 12.13, +6.3

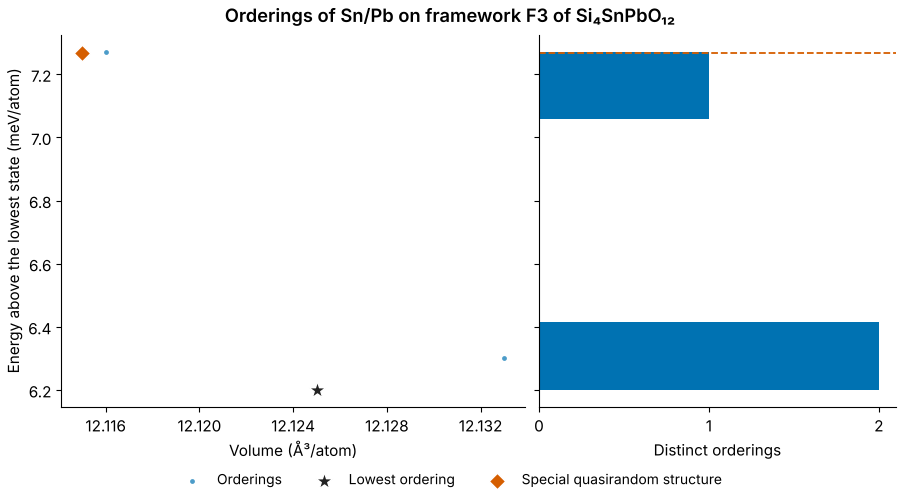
The 3 distinct orderings of Sn/Pb in the 36-atom cell of framework F3 lie from +6.2 to +7.3 meV/atom once relaxed. The special quasirandom structure lies at +7.3. The mean over all arrangements is +6.6.
